# Phonon polaritons: Na15TaVSbO15, polymorph F1

The nominal charges in Na15TaVSbO15 are Na +1, Ta +5, V +5, Sb +5 and O -2.

The state of this polymorph that was run is F1-1.

The modes are from r²SCAN+rVV10, and the response to a field from r²SCAN, in our DFT code.

Light and a polar vibration of the same frequency mix into a phonon polariton. Its wave vector is k = 2πν√ε(ν), where ε(ν) is ε∞ plus each mode's S/(ν₀² − ν²). The strengths S follow from the Born charges and the modes, and are printed in the log of the infrared spectrum.

With ε∞ of 2.866, 2.854 and 2.740 along x, y and z, and without damping, these give the following. A dash marks a negative permittivity, at which no wave travels. Only the diagonal is used, which is approximate in a crystal of this low symmetry.

| cm⁻¹ | ε xx | ε yy | ε zz | k/2π along x, y, z's fields (cm⁻¹) |
| --- | --- | --- | --- | --- |
| 15.4 | 6.90 | 7.65 | 6.81 | 40 43 40 |
| 30.4 | 6.97 | 7.80 | 6.97 | 80 85 80 |
| 45.4 | 7.11 | 8.12 | 7.32 | 121 129 123 |
| 60.4 | 7.36 | 8.81 | 8.28 | 164 179 174 |
| 75.4 | 9.60 | 11.49 | 31.68 | 234 256 424 |
| 90.4 | 8.64 | 3.60 | 5.51 | 266 172 212 |
| 105.4 | 7.82 | 6.46 | 5.49 | 295 268 247 |
| 120.4 | 11.28 | 11.29 | 7.52 | 404 405 330 |
| 135.4 | 8.10 | -1.08 | 52.25 | 385 – 979 |
| 150.4 | -33.30 | 8.68 | -1.48 | – 443 – |
| 165.4 | 4.67 | 39.69 | 5.52 | 357 1042 389 |
| 180.4 | 7.71 | 8.50 | 19.18 | 501 526 790 |
| 195.4 | 8.12 | 7.72 | 4.70 | 557 543 423 |
| 210.4 | 7.94 | 0.78 | 13.95 | 593 186 786 |
| 225.4 | 4.51 | 5.32 | 7.35 | 479 520 611 |
| 240.4 | 5.88 | 36.46 | 0.67 | 583 1452 196 |
| 255.4 | 7.79 | 4.96 | 5.41 | 713 569 594 |
| 270.4 | 11.16 | 8.71 | 21.54 | 903 798 1255 |
| 285.4 | 4.46 | 14.08 | 1.92 | 603 1071 395 |
| 300.4 | -11.50 | -4.89 | 4.84 | – – 661 |
| 315.4 | 7.45 | 4.06 | 9.22 | 861 635 958 |
| 330.4 | 5.11 | -10.78 | 15.28 | 747 – 1292 |
| 345.4 | 5.79 | 6.24 | -2.63 | 831 863 – |
| 360.4 | 7.96 | 6.90 | 3.03 | 1017 947 627 |
| 375.4 | 15.19 | 7.00 | 18.04 | 1463 994 1595 |
| 390.4 | 34.07 | 14.21 | 10.08 | 2279 1472 1239 |
| 405.4 | -1045.41 | 77.36 | 8.13 | – 3566 1156 |
| 420.4 | -13.88 | -9.33 | -8.83 | – – – |
| 435.4 | -0.16 | -6.08 | -1.30 | – – – |
| 450.4 | -7.72 | -24.02 | 0.20 | – – 203 |
| 465.4 | 0.12 | -12.71 | 1.08 | 161 – 484 |
| 480.4 | 5.81 | 0.42 | 2.31 | 1158 313 731 |
| 495.4 | -2.52 | 4.50 | 1.01 | – 1051 497 |
| 510.4 | 404.60 | 45.46 | 41.54 | 10266 3441 3290 |
| 525.4 | 0.49 | -0.50 | 2.32 | 367 – 800 |
| 540.4 | -7.71 | -39.87 | 2.91 | – – 922 |
| 555.4 | -1.82 | -3.72 | 4.04 | – – 1117 |
| 570.4 | -0.26 | -2.67 | 7.89 | – – 1602 |
| 585.4 | -0.41 | -1.01 | -4.47 | – – – |
| 600.4 | 0.50 | -0.27 | 0.74 | 425 – 517 |
| 615.4 | 0.50 | 0.21 | 1.45 | 433 285 741 |
| 630.4 | 1.04 | 0.58 | 2.56 | 644 479 1009 |
| 645.4 | 1.46 | 0.87 | 4.20 | 780 600 1323 |
| 660.4 | -1.49 | 1.10 | -23.70 | – 694 – |
| 675.4 | 1.36 | 1.31 | 0.10 | 786 773 213 |
| 690.4 | 1.64 | 1.50 | 1.29 | 885 844 785 |
| 705.4 | 1.85 | 1.67 | 1.85 | 959 911 958 |
| 720.4 | 2.04 | 1.84 | 2.26 | 1030 976 1084 |
| 735.4 | 2.26 | 2.01 | 2.69 | 1105 1042 1206 |
| 750.4 | 2.55 | 2.20 | 3.28 | 1197 1114 1358 |
| 765.4 | 3.23 | 2.45 | 4.65 | 1376 1197 1650 |
| 780.4 | 1.90 | 2.81 | 4.45 | 1075 1308 1647 |
| 795.4 | 0.84 | 3.52 | -17.71 | 727 1493 – |
| 810.4 | 3.47 | 6.27 | -0.74 | 1509 2029 – |
| 825.4 | 714.82 | -5.76 | 43.46 | 22068 – 5441 |
| 840.4 | 1.71 | -0.08 | 1.70 | 1098 – 1095 |
| 855.4 | -2.69 | 0.83 | -1.26 | – 778 – |
| 870.4 | 0.66 | 1.22 | 0.86 | 705 961 808 |
| 885.4 | 1.20 | 1.45 | 1.24 | 971 1065 988 |
| 900.4 | 1.47 | 1.60 | 1.45 | 1090 1140 1084 |
| 915.4 | 1.63 | 1.72 | 1.59 | 1170 1199 1155 |
| 930.4 | 1.75 | 1.81 | 1.70 | 1232 1250 1212 |
| 945.4 | 1.85 | 1.88 | 1.78 | 1284 1296 1262 |
| 960.4 | 1.92 | 1.94 | 1.85 | 1331 1338 1307 |
| 975.4 | 1.98 | 1.99 | 1.91 | 1373 1377 1349 |
| 990.4 | 2.04 | 2.04 | 1.96 | 1413 1415 1388 |
| 1005.4 | 2.08 | 2.08 | 2.01 | 1451 1451 1425 |
| 1020.4 | 2.12 | 2.12 | 2.05 | 1487 1485 1460 |
| 1035.4 | 2.16 | 2.15 | 2.08 | 1521 1519 1494 |
| 1050.4 | 2.19 | 2.18 | 2.12 | 1555 1552 1528 |
| 1065.4 | 2.22 | 2.21 | 2.14 | 1588 1584 1560 |
| 1080.4 | 2.25 | 2.24 | 2.17 | 1621 1616 1592 |

Where some of the whole tensor's principal values are negative and others positive the crystal is hyperbolic, and guides light on cones. These are the ranges over which the number of negative values stays the same, leaving out those narrower than 3 cm⁻¹:

| From (cm⁻¹) | To (cm⁻¹) | Signs |
| --- | --- | --- |
| 77 | 81 | one principal value negative |
| 84 | 88 | one principal value negative |
| 134 | 137 | one principal value negative |
| 150 | 153 | one principal value negative |
| 154 | 158 | one principal value negative |
| 183 | 186 | one principal value negative |
| 230 | 234 | one principal value negative |
| 237 | 243 | one principal value negative |
| 272 | 275 | one principal value negative |
| 299 | 303 | two negative |
| 321 | 327 | one principal value negative |
| 336 | 343 | one principal value negative |
| 344 | 350 | one principal value negative |
| 377 | 382 | one principal value negative |
| 393 | 396 | one principal value negative |
| 397 | 401 | one principal value negative |
| 411 | 414 | all three negative |
| 416 | 428 | all three negative |
| 430 | 433 | one principal value negative |
| 433 | 440 | two negative |
| 446 | 450 | one principal value negative |
| 450 | 454 | two negative |
| 457 | 463 | one principal value negative |
| 465 | 479 | one principal value negative |
| 490 | 499 | one principal value negative |
| 512 | 526 | two negative |
| 535 | 539 | one principal value negative |
| 539 | 563 | two negative |
| 565 | 579 | two negative |
| 579 | 586 | all three negative |
| 586 | 597 | two negative |
| 597 | 608 | one principal value negative |
| 610 | 614 | one principal value negative |
| 659 | 676 | one principal value negative |
| 774 | 779 | one principal value negative |
| 793 | 815 | one principal value negative |
| 820 | 825 | one principal value negative |
| 825 | 841 | two negative |
| 851 | 867 | one principal value negative |

A flat face binds a surface polariton near where ε rises through −1, and a small sphere resonates where it rises through −2. Taking each axis as if it were isotropic, and leaving out crossings that lie within 1 cm⁻¹ of a mode with strength along that axis:

| Axis | ε = −1 (cm⁻¹) | ε = −2 (cm⁻¹) |
| --- | --- | --- |
| x | 128, 153, 161, 175, 203, 214, 281, 303, 324, 337, 396, 408, 415, 434, 453, 462, 497, 523, 563, 582, 661, 776, 794, 832, 858 | 128, 153, 161, 203, 214, 281, 302, 324, 337, 396, 408, 414, 432, 452, 460, 496, 521, 554, 580, 660, 776, 794, 831, 856 |
| y | 88, 125, 135, 160, 168, 189, 198, 210, 302, 357, 371, 429, 439, 454, 476, 525, 563, 586, 834 | 87, 125, 135, 160, 168, 189, 198, 209, 242, 302, 357, 371, 428, 438, 453, 473, 523, 561, 574, 831 |
| z | 80, 137, 155, 187, 214, 219, 233, 239, 275, 284, 323, 348, 395, 414, 437, 456, 492, 512, 591, 670, 776, 809, 856 | 80, 137, 155, 186, 214, 233, 239, 274, 284, 323, 346, 395, 414, 432, 491, 512, 589, 667, 776, 805, 854 |

With a break of under 0.5 cm⁻¹ taken as none, the widest band in which ε is under −1 is 535.1–562.6 cm⁻¹ along x, 538.9–562.5 cm⁻¹ along y and 416.0–437.1 cm⁻¹ along z. Such a band can end within 1 cm⁻¹ of a mode, and so at a crossing that the table leaves out.

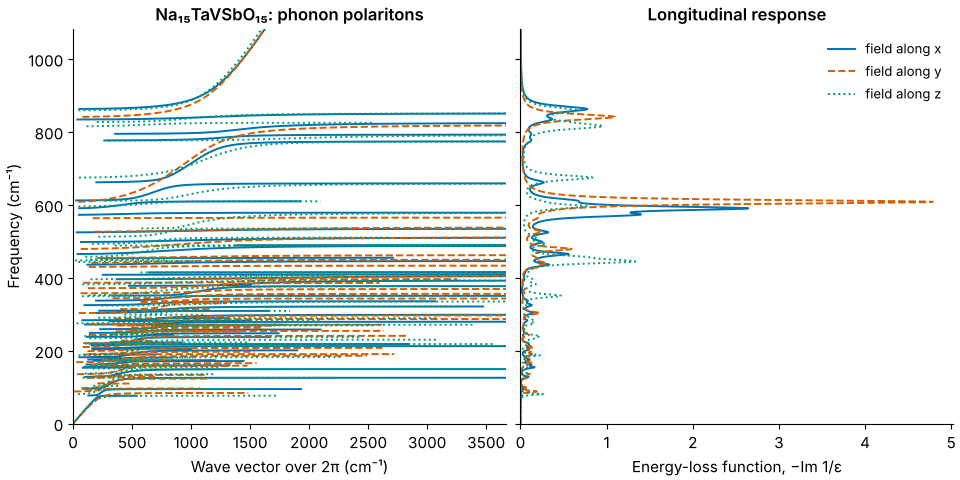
Left: the dispersion of light in polymorph F1 of Na15TaVSbO15, without damping, for a field along each Cartesian axis. No wave travels where a curve is missing. Right: the energy-loss function with the assumed widths, which peaks at the longitudinal frequencies.

The widest ranges over which it is hyperbolic without a break, on a grid with steps of 0.18 cm⁻¹, are 535–579, 450–479 and 586–608 cm⁻¹.
